# Powder patterns and thermal motion: K6Rb6Tl6Hg7Au7F32, polymorph F1

DFT here is VASP in r²SCAN+rVV10.

The nominal charges in K6Rb6Tl6Hg7Au7F32 are K +1, Rb +1, Tl +1, Hg +1, Au +1 and F -1.

The phonons here are calculated in the learned interatomic potential that was used for the structure search.

A powder pattern is how a laboratory would recognise the phase. The lines' places follow from the cell by Bragg's law, λ = 2d sin θ, and their strengths from the structure factor F = Σ f·exp(−2π² g·U·g)·exp(2πi g·r), summed over the atoms. Here g is the reciprocal vector of length 1/d, r an atom's place, U its tensor of mean square displacements, and f its scattering strength. For X-rays f starts at the atomic number and falls with sin θ/λ, and for neutrons it's a fixed length, which doesn't grow with the atomic number. Both come from standard tables for neutral, natural atoms. The wavelength is set to λ = 1.5406 Å (copper Kα₁) throughout.

Polymorph F1 is an ensemble of orderings, and the values are those of ordering F1-27 (P1, 64 atoms) alone. It stands for 94% of the weight at 300 K, which is its own and that of any other orderings that weren't calculated and are assigned to it. It is periodic, so disorder among the sites isn't included.

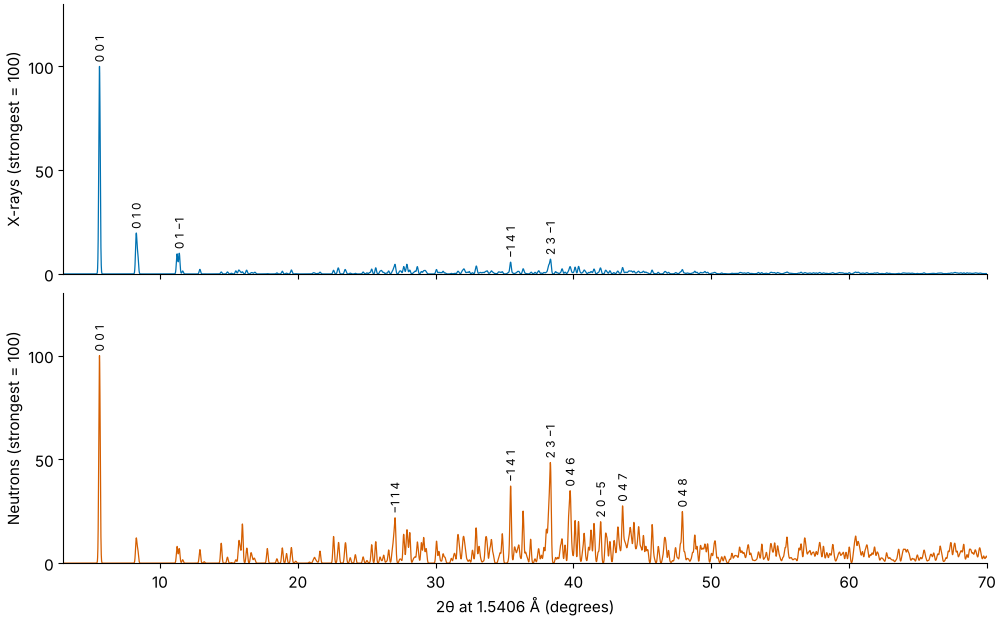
The calculated powder pattern of F1, for X-rays (top) and neutrons (bottom). Lines are given a full width of 0.12°, and some strong peaks are labelled, in the conventional cell of F1, by the reflection that adds the most at their top.

## Polymorph F1

DFT's static cell, in P1, has a = 6.913, b = 11.206 and c = 16.693 Å, with α = 70.9°, β = 79.9° and γ = 85.5°. The thermal strain comes from the learned potential's phonons in twelve strained cells. To first order it is the elastic compliance times Σ E·γ/V, where E is a mode's energy with its zero-point part, γ its Grüneisen tensor and V the volume. At 300 K that gives 0.83%, 0.78% and 1.02% along a, b and c. The cell then has a = 6.971, b = 11.293 and c = 16.863 Å, with α = 70.9°, β = 79.7° and γ = 85.4°, which is 2.5% larger in volume. The fractional coordinates are left as DFT's.

### Thermal motion

An atom of mass m has U = Σ E·e·e*/(m·ω²), averaged over the mesh's wave vectors and summed over the branches, where E is a mode's energy with its zero-point part and e the atom's part of its eigenvector. These come from the learned potential's harmonic phonons, on a mesh of 10×6×4. A finite mesh misses a little of the longest waves' motion. At 300 K the distinct sites have the following, in Å², with B = 8π²U for the mean.

| Element and Wyckoff letter | x | y | z | Least U | Middle | Greatest | Mean U | B |
| --- | --- | --- | --- | --- | --- | --- | --- | --- |
| K a | 0.3145 | 0.4977 | 0.8679 | 0.0184 | 0.0220 | 0.0264 | 0.0222 | 1.76 |
| Rb a | 0.4021 | 0.3383 | 0.6296 | 0.0221 | 0.0247 | 0.0322 | 0.0263 | 2.08 |
| Rb a | 0.8987 | 0.7283 | 0.7276 | 0.0177 | 0.0250 | 0.0278 | 0.0235 | 1.86 |
| Rb a | 0.9168 | 0.7618 | 0.9580 | 0.0165 | 0.0194 | 0.0239 | 0.0199 | 1.58 |
| Tl a | 0.9542 | 0.5095 | 0.5571 | 0.0208 | 0.0254 | 0.0353 | 0.0272 | 2.15 |
| K a | 0.4156 | 0.1615 | 0.9232 | 0.0163 | 0.0254 | 0.0392 | 0.0270 | 2.13 |
| Tl a | 0.4443 | 0.6550 | 0.6451 | 0.0126 | 0.0144 | 0.0212 | 0.0161 | 1.27 |
| Tl a | 0.7854 | 0.0662 | 0.7797 | 0.0130 | 0.0149 | 0.0200 | 0.0160 | 1.26 |
| Tl a | 0.1333 | 0.6795 | 0.2697 | 0.0098 | 0.0200 | 0.0219 | 0.0172 | 1.36 |
| Tl a | 0.8312 | 0.3977 | 0.0077 | 0.0101 | 0.0169 | 0.0179 | 0.0150 | 1.18 |
| Tl a | 0.7780 | 0.3099 | 0.4450 | 0.0143 | 0.0149 | 0.0201 | 0.0165 | 1.30 |
| Rb a | 0.1035 | 0.0809 | 0.5930 | 0.0170 | 0.0181 | 0.0278 | 0.0210 | 1.66 |
| K a | 0.6247 | 0.7141 | 0.4080 | 0.0162 | 0.0181 | 0.0565 | 0.0303 | 2.39 |
| Rb a | 0.0986 | 0.8539 | 0.4646 | 0.0163 | 0.0239 | 0.0428 | 0.0277 | 2.19 |
| K a | 0.3542 | 0.8256 | 0.0391 | 0.0179 | 0.0204 | 0.0284 | 0.0222 | 1.75 |
| K a | 0.8901 | 0.3805 | 0.7951 | 0.0183 | 0.0216 | 0.0304 | 0.0234 | 1.85 |
| Rb a | 0.3689 | 0.8897 | 0.8088 | 0.0149 | 0.0365 | 0.0485 | 0.0333 | 2.63 |
| K a | 0.6114 | 0.9878 | 0.5432 | 0.0163 | 0.0231 | 0.0241 | 0.0212 | 1.67 |
| Hg a | 0.7271 | 0.9227 | 0.1609 | 0.0102 | 0.0184 | 0.0290 | 0.0192 | 1.51 |
| Hg a | 0.9198 | 0.0874 | 0.0112 | 0.0122 | 0.0162 | 0.0252 | 0.0179 | 1.41 |
| Hg a | 0.3017 | 0.2740 | 0.3864 | 0.0117 | 0.0147 | 0.0327 | 0.0197 | 1.56 |
| Hg a | 0.2378 | 0.0602 | 0.1842 | 0.0100 | 0.0211 | 0.0242 | 0.0184 | 1.45 |
| Hg a | 0.3350 | 0.4975 | 0.0745 | 0.0112 | 0.0176 | 0.0330 | 0.0206 | 1.63 |
| Hg a | 0.7683 | 0.5765 | 0.1811 | 0.0091 | 0.0146 | 0.0230 | 0.0155 | 1.23 |
| Hg a | 0.5745 | 0.0659 | 0.3111 | 0.0102 | 0.0161 | 0.0220 | 0.0161 | 1.27 |
| Au a | 0.0033 | 0.1428 | 0.2999 | 0.0136 | 0.0155 | 0.0292 | 0.0194 | 1.53 |
| Au a | 0.3969 | 0.5000 | 0.2481 | 0.0097 | 0.0132 | 0.0237 | 0.0156 | 1.23 |
| Au a | 0.6863 | 0.3194 | 0.2794 | 0.0089 | 0.0114 | 0.0273 | 0.0158 | 1.25 |
| Au a | 0.3877 | 0.2694 | 0.2060 | 0.0108 | 0.0126 | 0.0190 | 0.0141 | 1.12 |
| Au a | 0.0269 | 0.4126 | 0.2877 | 0.0100 | 0.0135 | 0.0208 | 0.0148 | 1.17 |
| Au a | 0.0512 | 0.3270 | 0.1359 | 0.0110 | 0.0169 | 0.0288 | 0.0189 | 1.49 |
| Au a | 0.7730 | 0.1656 | 0.1466 | 0.0107 | 0.0137 | 0.0322 | 0.0189 | 1.49 |
| F a | 0.4590 | 0.2227 | 0.4998 | 0.0176 | 0.0331 | 0.0486 | 0.0331 | 2.62 |
| F a | 0.3021 | 0.6557 | 0.9563 | 0.0162 | 0.0228 | 0.0292 | 0.0227 | 1.80 |
| F a | 0.0077 | 0.9189 | 0.7834 | 0.0152 | 0.0252 | 0.0490 | 0.0298 | 2.35 |
| F a | 0.5030 | 0.1575 | 0.7684 | 0.0176 | 0.0249 | 0.0651 | 0.0359 | 2.83 |
| F a | 0.4295 | 0.0277 | 0.0756 | 0.0171 | 0.0266 | 0.0318 | 0.0252 | 1.99 |
| F a | 0.9331 | 0.5498 | 0.8894 | 0.0141 | 0.0230 | 0.0360 | 0.0244 | 1.92 |
| F a | 0.7545 | 0.2136 | 0.5804 | 0.0156 | 0.0189 | 0.0491 | 0.0279 | 2.20 |
| F a | 0.6612 | 0.7742 | 0.1078 | 0.0132 | 0.0168 | 0.0385 | 0.0228 | 1.80 |
| F a | 0.0124 | 0.6744 | 0.4048 | 0.0170 | 0.0299 | 0.0343 | 0.0271 | 2.14 |
| F a | 0.6517 | 0.5700 | 0.0409 | 0.0173 | 0.0202 | 0.0301 | 0.0225 | 1.78 |
| F a | 0.4460 | 0.8953 | 0.2815 | 0.0201 | 0.0264 | 0.0312 | 0.0259 | 2.04 |
| F a | 0.3401 | 0.6404 | 0.5354 | 0.0172 | 0.0276 | 0.0545 | 0.0331 | 2.61 |
| F a | 0.9372 | 0.1061 | 0.4449 | 0.0188 | 0.0208 | 0.0419 | 0.0272 | 2.14 |
| F a | 0.0828 | 0.3405 | 0.4854 | 0.0179 | 0.0271 | 0.0361 | 0.0270 | 2.13 |
| F a | 0.0046 | 0.2070 | 0.7125 | 0.0183 | 0.0203 | 0.0569 | 0.0318 | 2.51 |
| F a | 0.7948 | 0.1537 | 0.8816 | 0.0152 | 0.0223 | 0.0252 | 0.0209 | 1.65 |
| F a | 0.0644 | 0.6580 | 0.1173 | 0.0170 | 0.0211 | 0.0325 | 0.0235 | 1.86 |
| F a | 0.3490 | 0.0472 | 0.4334 | 0.0166 | 0.0265 | 0.0279 | 0.0237 | 1.87 |
| F a | 0.1347 | 0.9857 | 0.9432 | 0.0154 | 0.0261 | 0.0317 | 0.0244 | 1.92 |
| F a | 0.6015 | 0.3703 | 0.9408 | 0.0160 | 0.0295 | 0.0427 | 0.0294 | 2.32 |
| F a | 0.7239 | 0.7434 | 0.5742 | 0.0165 | 0.0283 | 0.0540 | 0.0329 | 2.60 |
| F a | 0.2768 | 0.8361 | 0.6206 | 0.0155 | 0.0294 | 0.0894 | 0.0448 | 3.54 |
| F a | 0.0800 | 0.2855 | 0.9317 | 0.0177 | 0.0193 | 0.0247 | 0.0206 | 1.62 |
| F a | 0.1916 | 0.5357 | 0.7187 | 0.0161 | 0.0276 | 0.0368 | 0.0268 | 2.12 |
| F a | 0.1198 | 0.8793 | 0.1819 | 0.0134 | 0.0418 | 0.0432 | 0.0328 | 2.59 |
| F a | 0.6266 | 0.9317 | 0.8976 | 0.0169 | 0.0228 | 0.0330 | 0.0242 | 1.91 |
| F a | 0.8075 | 0.7286 | 0.2594 | 0.0166 | 0.0183 | 0.0229 | 0.0193 | 1.52 |
| F a | 0.4996 | 0.6876 | 0.7591 | 0.0178 | 0.0218 | 0.0730 | 0.0375 | 2.96 |
| F a | 0.6219 | 0.4831 | 0.6910 | 0.0154 | 0.0344 | 0.0583 | 0.0361 | 2.85 |
| F a | 0.6767 | 0.4777 | 0.4877 | 0.0146 | 0.0293 | 0.0331 | 0.0257 | 2.03 |
| F a | 0.7117 | 0.9669 | 0.6934 | 0.0164 | 0.0218 | 0.0344 | 0.0242 | 1.91 |
| F a | 0.7492 | 0.9293 | 0.3959 | 0.0149 | 0.0291 | 0.0726 | 0.0389 | 3.07 |

| T (K) | Mean U of K | Mean U of Rb | Mean U of Tl | Mean U of Hg | Mean U of Au | Mean U of F |
| --- | --- | --- | --- | --- | --- | --- |
| 0 | 0.0040 | 0.0029 | 0.0015 | 0.0015 | 0.0014 | 0.0055 |
| 100 | 0.0090 | 0.0088 | 0.0062 | 0.0062 | 0.0058 | 0.0110 |
| 200 | 0.0165 | 0.0170 | 0.0120 | 0.0122 | 0.0112 | 0.0193 |
| 300 | 0.0244 | 0.0253 | 0.0180 | 0.0182 | 0.0168 | 0.0282 |
| 400 | 0.0323 | 0.0336 | 0.0239 | 0.0242 | 0.0223 | 0.0372 |
| 600 | 0.0482 | 0.0503 | 0.0359 | 0.0363 | 0.0335 | 0.0553 |
| 900 | 0.0722 | 0.0755 | 0.0538 | 0.0544 | 0.0502 | 0.0827 |

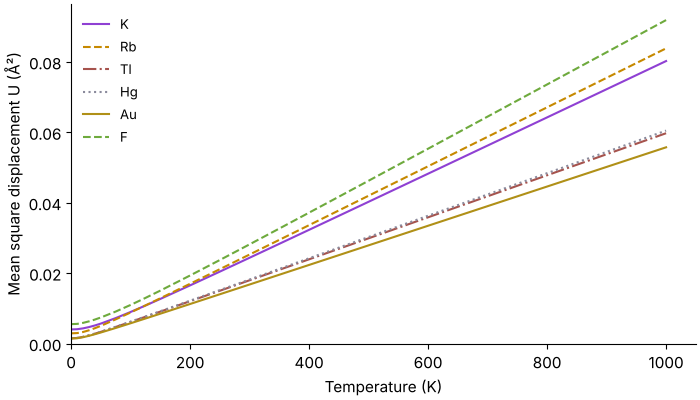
The harmonic mean square displacement along one direction in F1, averaged over directions and over each element's atoms. What remains at 0 K is zero-point motion.

### The strongest X-ray line, worked through

For 0 0 1, d = 15.7218 Å, so 2θ = 5.62° and sin θ/λ = 0.0318 per Å. Each element's sum is over its atoms in the calculated cell of 64, and holds their phases and thermal factors.

| Element | f (electrons) | Sum, real part | Imaginary part |
| --- | --- | --- | --- |
| K | 18.65 | 1.007 | −1.638 |
| Rb | 36.54 | −1.306 | −3.236 |
| Tl | 80.47 | −1.426 | −0.744 |
| Hg | 79.52 | 2.108 | 4.768 |
| Au | 78.54 | 0.818 | 6.408 |
| F | 8.92 | −1.107 | −4.953 |

Adding f times each sum gives |F| = 634.4 electrons. The line's strength is |F|² times the number of equivalent reflections, 2, times the Lorentz and polarisation factor (1 + cos²2θ)/(sin²θ·cos θ) = 830.1. Neutrons have the same form without the factor 1 + cos²2θ.

### Lines

From 2θ = 3.1° to 70°, 577 distinct reflections reach 1% of the strongest for X-rays or for neutrons. These are the 150 strongest. Reflections that overlap are listed apart.

| h k l | d (Å) | 2θ (°) | Equivalents | X-ray F (electrons) | X-ray strength (strongest = 100) | Neutron F (fm) | Neutron strength (strongest = 100) |
| --- | --- | --- | --- | --- | --- | --- | --- |
| 0 0 1 | 15.7218 | 5.62 | 2 | 634.4 | 100.0 | 46.7 | 100.0 |
| 0 1 0 | 10.6675 | 8.28 | 2 | 406.7 | 18.8 | 23.4 | 11.6 |
| 0 1 1 | 10.5252 | 8.39 | 2 | 280.3 | 8.7 | 17.1 | 6.0 |
| 0 0 2 | 7.8609 | 11.25 | 2 | 395.4 | 9.6 | 26.4 | 8.0 |
| 0 1 −1 | 7.7522 | 11.41 | 2 | 406.9 | 9.9 | 25.0 | 7.0 |
| 1 0 0 | 6.8560 | 12.90 | 2 | 217.4 | 2.2 | 27.3 | 6.5 |
| 1 1 1 | 6.1250 | 14.45 | 2 | 160.9 | 1.0 | 37.0 | 9.6 |
| 0 2 1 | 5.6269 | 15.74 | 2 | 195.3 | 1.2 | 37.7 | 8.4 |
| 1 1 2 | 5.5928 | 15.83 | 2 | 173.6 | 0.9 | 31.6 | 5.8 |
| 0 1 −2 | 5.5399 | 15.99 | 2 | 184.7 | 1.0 | 57.2 | 18.8 |
| −1 1 1 | 5.4275 | 16.32 | 2 | 152.4 | 0.7 | 31.2 | 5.4 |
| 0 2 0 | 5.3337 | 16.61 | 2 | 126.5 | 0.4 | 29.2 | 4.5 |
| 1 1 −1 | 4.9813 | 17.79 | 2 | 76.6 | 0.1 | 38.9 | 7.0 |
| 1 1 3 | 4.6945 | 18.89 | 2 | 179.2 | 0.7 | 34.1 | 4.8 |
| 0 2 −1 | 4.6220 | 19.19 | 2 | 135.5 | 0.4 | 34.0 | 4.6 |
| 1 −1 2 | 4.5429 | 19.52 | 2 | 228.7 | 1.0 | 34.8 | 4.7 |
| 1 1 −2 | 4.1078 | 21.62 | 2 | 228.7 | 0.8 | 42.6 | 5.8 |
| −1 1 3 | 3.9304 | 22.60 | 2 | 214.2 | 0.7 | 42.4 | 5.3 |
| 1 1 4 | 3.8670 | 22.98 | 2 | 271.4 | 1.0 | 48.2 | 6.6 |
| 1 2 −1 | 3.7839 | 23.49 | 2 | 261.0 | 0.9 | 49.9 | 6.7 |
| 1 0 4 | 3.6775 | 24.18 | 2 | 159.1 | 0.3 | 39.9 | 4.1 |
| 0 3 3 | 3.5084 | 25.37 | 2 | 449.2 | 2.3 | 61.7 | 8.9 |
| 2 0 1 | 3.4687 | 25.66 | 2 | 489.2 | 2.7 | 66.4 | 10.1 |
| 2 0 2 | 3.3479 | 26.60 | 2 | 249.1 | 0.6 | 47.4 | 4.8 |
| 0 1 5 | 3.3168 | 26.86 | 2 | 309.4 | 1.0 | 50.4 | 5.3 |
| 1 3 3 | 3.3045 | 26.96 | 2 | 460.8 | 2.2 | 68.6 | 9.8 |
| −1 1 4 | 3.2922 | 27.06 | 2 | 643.4 | 4.2 | 95.8 | 18.9 |
| 1 1 5 | 3.2198 | 27.68 | 2 | 586.9 | 3.3 | 81.2 | 13.0 |
| −1 3 1 | 3.1961 | 27.89 | 2 | 438.0 | 1.8 | 57.0 | 6.3 |
| 0 3 4 | 3.1921 | 27.93 | 2 | 404.2 | 1.5 | 56.3 | 6.2 |
| 2 1 3 | 3.1699 | 28.13 | 2 | 445.8 | 1.8 | 87.3 | 14.6 |
| 2 0 3 | 3.1097 | 28.68 | 2 | 572.5 | 2.9 | 64.6 | 7.7 |
| 1 3 4 | 3.0793 | 28.97 | 2 | 365.0 | 1.2 | 73.5 | 9.8 |
| 2 2 2 | 3.0625 | 29.14 | 2 | 311.2 | 0.8 | 71.6 | 9.2 |
| 1 −2 3 | 3.0445 | 29.31 | 2 | 249.0 | 0.5 | 49.5 | 4.3 |
| −1 3 3 | 2.9689 | 30.08 | 2 | 431.7 | 1.5 | 73.8 | 9.2 |
| 1 −3 1 | 2.9527 | 30.24 | 2 | 322.2 | 0.8 | 57.8 | 5.6 |
| 1 3 −1 | 2.9241 | 30.55 | 2 | 408.2 | 1.3 | 51.3 | 4.3 |
| 2 −1 3 | 2.8298 | 31.59 | 2 | 262.7 | 0.5 | 69.8 | 7.5 |
| −2 2 1 | 2.8258 | 31.64 | 2 | 330.0 | 0.8 | 61.4 | 5.8 |
| 2 0 4 | 2.8206 | 31.70 | 2 | 230.6 | 0.4 | 62.0 | 5.9 |
| −1 1 5 | 2.7963 | 31.98 | 2 | 293.5 | 0.6 | 65.9 | 6.5 |
| 2 1 −2 | 2.7898 | 32.06 | 2 | 440.3 | 1.4 | 70.1 | 7.4 |
| −1 3 4 | 2.7382 | 32.68 | 2 | 296.6 | 0.6 | 64.5 | 6.0 |
| 2 2 −1 | 2.7174 | 32.93 | 2 | 432.1 | 1.2 | 78.4 | 8.8 |
| 1 −1 5 | 2.7138 | 32.98 | 2 | 303.2 | 0.6 | 57.5 | 4.7 |
| 1 2 6 | 2.7014 | 33.14 | 2 | 127.7 | 0.1 | 63.6 | 5.7 |
| 1 4 3 | 2.6627 | 33.63 | 2 | 310.6 | 0.6 | 80.4 | 8.9 |
| 2 3 2 | 2.6566 | 33.71 | 2 | 305.2 | 0.6 | 73.4 | 7.4 |
| 1 3 −2 | 2.6395 | 33.94 | 2 | 248.5 | 0.4 | 67.7 | 6.2 |
| 2 3 3 | 2.6310 | 34.05 | 2 | 408.6 | 1.0 | 72.9 | 7.1 |
| 0 3 −3 | 2.5841 | 34.69 | 2 | 353.8 | 0.7 | 59.8 | 4.6 |
| 2 −1 4 | 2.5737 | 34.83 | 2 | 176.2 | 0.2 | 60.0 | 4.6 |
| 1 4 4 | 2.5724 | 34.85 | 2 | 358.5 | 0.8 | 85.8 | 9.4 |
| 2 0 5 | 2.5312 | 35.43 | 2 | 380.7 | 0.8 | 63.5 | 5.0 |
| −1 4 2 | 2.5306 | 35.44 | 2 | 555.9 | 1.7 | 69.7 | 6.0 |
| 0 3 6 | 2.5301 | 35.45 | 2 | 365.8 | 0.8 | 74.4 | 6.9 |
| −1 4 1 | 2.5300 | 35.45 | 2 | 642.7 | 2.3 | 123.8 | 19.1 |
| 2 1 −3 | 2.5113 | 35.72 | 2 | 148.1 | 0.1 | 74.7 | 6.8 |
| 1 4 0 | 2.5050 | 35.82 | 2 | 244.6 | 0.3 | 58.1 | 4.1 |
| 2 3 0 | 2.4968 | 35.94 | 2 | 433.1 | 1.0 | 64.7 | 5.1 |
| −1 3 5 | 2.4893 | 36.05 | 2 | 407.5 | 0.9 | 67.6 | 5.5 |
| 2 −2 3 | 2.4699 | 36.34 | 2 | 452.1 | 1.1 | 111.8 | 14.9 |
| −1 4 3 | 2.4680 | 36.37 | 2 | 214.9 | 0.2 | 76.0 | 6.8 |
| 0 4 5 | 2.4572 | 36.54 | 2 | 197.0 | 0.2 | 64.0 | 4.8 |
| −2 1 4 | 2.4341 | 36.90 | 2 | 276.6 | 0.4 | 99.4 | 11.4 |
| 2 0 −4 | 2.3976 | 37.48 | 2 | 413.8 | 0.9 | 62.4 | 4.4 |
| 2 −3 1 | 2.3742 | 37.86 | 2 | 291.6 | 0.4 | 62.1 | 4.2 |
| 1 2 7 | 2.3636 | 38.04 | 2 | 299.6 | 0.4 | 113.0 | 14.0 |
| 0 2 7 | 2.3564 | 38.16 | 2 | 163.8 | 0.1 | 61.4 | 4.1 |
| 1 −4 1 | 2.3528 | 38.22 | 2 | 477.2 | 1.1 | 86.4 | 8.1 |
| −2 2 4 | 2.3493 | 38.28 | 2 | 507.0 | 1.2 | 114.4 | 14.2 |
| 1 4 −1 | 2.3463 | 38.33 | 2 | 655.3 | 2.0 | 107.0 | 12.3 |
| 2 3 −1 | 2.3446 | 38.36 | 2 | 935.6 | 4.2 | 146.3 | 23.1 |
| −2 3 3 | 2.3050 | 39.05 | 2 | 293.4 | 0.4 | 77.1 | 6.2 |
| 0 3 −4 | 2.2972 | 39.18 | 2 | 558.5 | 1.4 | 91.9 | 8.8 |
| 3 0 0 | 2.2853 | 39.40 | 2 | 445.0 | 0.9 | 92.0 | 8.7 |
| 2 −2 4 | 2.2714 | 39.65 | 2 | 393.9 | 0.7 | 126.5 | 16.2 |
| 2 4 2 | 2.2684 | 39.70 | 2 | 384.5 | 0.6 | 68.7 | 4.8 |
| 0 4 6 | 2.2652 | 39.76 | 2 | 608.6 | 1.6 | 119.3 | 14.4 |
| 2 2 −3 | 2.2641 | 39.78 | 2 | 390.0 | 0.7 | 109.1 | 12.0 |
| 1 4 6 | 2.2614 | 39.83 | 2 | 372.4 | 0.6 | 65.6 | 4.3 |
| 1 0 7 | 2.2451 | 40.13 | 2 | 743.1 | 2.4 | 124.1 | 15.3 |
| 2 4 4 | 2.2340 | 40.34 | 2 | 352.4 | 0.5 | 72.6 | 5.2 |
| 1 −3 4 | 2.2327 | 40.36 | 2 | 563.0 | 1.3 | 86.7 | 7.4 |
| 3 −1 1 | 2.2308 | 40.40 | 2 | 556.7 | 1.3 | 84.8 | 7.1 |
| 2 4 1 | 2.2170 | 40.66 | 2 | 367.6 | 0.6 | 68.7 | 4.6 |
| −1 4 5 | 2.2114 | 40.77 | 2 | 397.5 | 0.7 | 77.2 | 5.8 |
| 0 5 1 | 2.2102 | 40.79 | 2 | 355.3 | 0.5 | 72.8 | 5.1 |
| 3 2 3 | 2.1860 | 41.27 | 2 | 273.2 | 0.3 | 81.2 | 6.2 |
| 1 2 −5 | 2.1850 | 41.29 | 2 | 437.8 | 0.8 | 97.2 | 8.9 |
| −3 1 1 | 2.1748 | 41.49 | 2 | 481.9 | 0.9 | 114.3 | 12.2 |
| 1 4 −2 | 2.1717 | 41.55 | 2 | 411.5 | 0.7 | 80.0 | 6.0 |
| 1 5 4 | 2.1599 | 41.79 | 2 | 396.8 | 0.6 | 71.5 | 4.7 |
| 1 1 −6 | 2.1516 | 41.96 | 2 | 511.6 | 1.0 | 78.3 | 5.6 |
| 2 0 −5 | 2.1496 | 42.00 | 2 | 609.3 | 1.4 | 120.2 | 13.2 |
| 0 5 0 | 2.1335 | 42.33 | 2 | 533.3 | 1.1 | 101.6 | 9.3 |
| 3 2 4 | 2.1275 | 42.45 | 2 | 256.8 | 0.2 | 78.1 | 5.5 |
| 3 2 0 | 2.1183 | 42.65 | 2 | 378.9 | 0.5 | 79.4 | 5.6 |
| 3 0 −2 | 2.1047 | 42.94 | 2 | 287.0 | 0.3 | 80.0 | 5.6 |
| 0 2 −6 | 2.1013 | 43.01 | 2 | 159.7 | 0.1 | 79.7 | 5.6 |
| −1 5 2 | 2.0931 | 43.19 | 2 | 366.7 | 0.5 | 79.0 | 5.4 |
| 1 2 8 | 2.0894 | 43.27 | 2 | 179.5 | 0.1 | 81.6 | 5.8 |
| 1 4 7 | 2.0856 | 43.35 | 2 | 234.1 | 0.2 | 78.8 | 5.4 |
| 2 −2 5 | 2.0770 | 43.54 | 2 | 453.0 | 0.7 | 98.3 | 8.3 |
| −1 5 1 | 2.0755 | 43.57 | 2 | 588.4 | 1.2 | 98.0 | 8.2 |
| 0 4 7 | 2.0750 | 43.58 | 2 | 558.7 | 1.1 | 113.6 | 11.1 |
| 1 −1 7 | 2.0652 | 43.80 | 2 | 445.0 | 0.7 | 83.1 | 5.9 |
| −3 2 1 | 2.0590 | 43.94 | 2 | 276.9 | 0.3 | 71.3 | 4.3 |
| 2 3 7 | 2.0564 | 44.00 | 2 | 405.7 | 0.6 | 77.2 | 5.0 |
| 1 5 0 | 2.0506 | 44.13 | 2 | 450.2 | 0.7 | 121.5 | 12.4 |
| 2 4 6 | 2.0465 | 44.22 | 2 | 598.0 | 1.2 | 105.6 | 9.3 |
| 1 0 −7 | 2.0386 | 44.40 | 2 | 469.9 | 0.8 | 92.7 | 7.1 |
| 3 2 5 | 2.0384 | 44.41 | 2 | 317.5 | 0.3 | 86.7 | 6.2 |
| 2 1 −5 | 2.0287 | 44.63 | 2 | 371.2 | 0.5 | 71.1 | 4.2 |
| 2 −4 1 | 2.0245 | 44.73 | 2 | 346.0 | 0.4 | 80.4 | 5.3 |
| 1 −5 0 | 2.0240 | 44.74 | 2 | 426.7 | 0.6 | 99.1 | 8.0 |
| −1 5 4 | 2.0212 | 44.80 | 2 | 241.9 | 0.2 | 76.0 | 4.7 |
| 3 3 4 | 2.0091 | 45.09 | 2 | 521.7 | 0.9 | 117.4 | 11.1 |
| −3 2 2 | 2.0022 | 45.25 | 2 | 467.3 | 0.7 | 92.8 | 6.9 |
| 2 −3 4 | 1.9832 | 45.71 | 2 | 622.4 | 1.2 | 131.6 | 13.7 |
| 3 0 −3 | 1.9802 | 45.79 | 2 | 210.4 | 0.1 | 74.3 | 4.3 |
| 0 0 8 | 1.9652 | 46.15 | 2 | 448.4 | 0.6 | 75.2 | 4.4 |
| 3 3 5 | 1.9474 | 46.60 | 2 | 447.1 | 0.6 | 105.8 | 8.6 |
| 1 2 −6 | 1.9441 | 46.69 | 2 | 376.5 | 0.4 | 82.0 | 5.1 |
| 3 −3 0 | 1.9027 | 47.76 | 2 | 514.6 | 0.8 | 105.2 | 8.1 |
| 0 4 8 | 1.8976 | 47.90 | 2 | 486.1 | 0.7 | 111.3 | 9.0 |
| −3 3 1 | 1.8969 | 47.92 | 2 | 337.1 | 0.3 | 87.9 | 5.6 |
| 1 −4 4 | 1.8967 | 47.92 | 2 | 495.3 | 0.7 | 93.2 | 6.3 |
| −2 4 5 | 1.8702 | 48.65 | 2 | 382.8 | 0.4 | 79.4 | 4.5 |
| 3 3 6 | 1.8643 | 48.81 | 2 | 569.2 | 0.9 | 111.8 | 8.8 |
| 3 3 −1 | 1.8588 | 48.96 | 2 | 436.3 | 0.5 | 89.6 | 5.6 |
| 1 −1 8 | 1.8382 | 49.55 | 2 | 529.2 | 0.7 | 81.3 | 4.6 |
| 1 5 −2 | 1.8315 | 49.74 | 2 | 432.1 | 0.5 | 86.6 | 5.1 |
| 0 6 5 | 1.8158 | 50.20 | 2 | 456.9 | 0.5 | 100.3 | 6.8 |
| 3 2 7 | 1.8123 | 50.30 | 2 | 298.8 | 0.2 | 82.4 | 4.6 |
| 1 6 0 | 1.7307 | 52.86 | 2 | 273.5 | 0.2 | 82.7 | 4.2 |
| 2 6 3 | 1.7057 | 53.69 | 2 | 309.2 | 0.2 | 85.3 | 4.4 |
| 1 −6 1 | 1.6546 | 55.49 | 2 | 452.3 | 0.4 | 120.6 | 8.3 |
| 1 0 −9 | 1.6305 | 56.38 | 2 | 344.1 | 0.2 | 100.0 | 5.6 |
| 0 4 −6 | 1.6273 | 56.50 | 2 | 462.4 | 0.4 | 89.1 | 4.4 |
| −1 4 9 | 1.6175 | 56.88 | 2 | 329.0 | 0.2 | 101.6 | 5.7 |
| 2 2 10 | 1.6099 | 57.17 | 2 | 420.1 | 0.3 | 88.4 | 4.3 |
| 4 1 −2 | 1.5919 | 57.88 | 2 | 417.5 | 0.3 | 90.5 | 4.4 |
| 1 3 −7 | 1.5856 | 58.13 | 2 | 336.1 | 0.2 | 92.4 | 4.5 |
| −2 6 4 | 1.5684 | 58.83 | 2 | 486.6 | 0.4 | 115.7 | 7.0 |
| −2 6 5 | 1.5319 | 60.38 | 2 | 306.2 | 0.2 | 92.1 | 4.3 |
| −1 5 9 | 1.5291 | 60.50 | 2 | 523.9 | 0.5 | 93.2 | 4.3 |
| 1 3 −8 | 1.4542 | 63.97 | 2 | 494.9 | 0.4 | 99.7 | 4.6 |
| 4 3 −3 | 1.3884 | 67.40 | 2 | 357.8 | 0.2 | 102.7 | 4.5 |

## Limits

As a test, six supercells were drawn from the harmonic phonons' own distribution of displacements, with zero-point motion. This is the rms force that the harmonic constants miss in them, as a share of the whole, at the first of 100, 300 and 600 K where it passes 40%. The test's supercell is smaller than the phonons', and has harmonic constants of its own. A large share need not shift an element's mean frequency much.

| T (K) | All atoms of F1 | K | Rb | Tl | Hg | Au | F |
| --- | --- | --- | --- | --- | --- | --- | --- |
| 300 | 42% | 46% | 54% | 37% | 42% | 39% | 44% |

Texture, absorption, anomalous scattering and diffuse scattering are left out. Each ordering is periodic, so lines that come only from its order would be weaker, broader or absent in a disordered sample. Neutrons are strongly absorbed by natural Hg, and that absorption is left out. In F1 42% of the rms force at 300 K isn't harmonic, so its values at that temperature and above are rough. No separate long-range electric term is added to the phonons, so the splitting of longitudinal from transverse optical modes is missing at Γ and rough near it.
